# The orderings of Np5Ge4F28 on framework F2

The nominal charges in Np5Ge4F28 are Np +4, Ge +2 and F -1. This lists ways in which its elements can be arranged on one framework, each relaxed, atoms and cell together. These energies come from the open learned potential PET-OMat (pet-omat-s v1.0.0), an open potential that learned PBE, not from DFT, and are for static structures at zero pressure.

Framework F2 was taken from state S10. In its cell of 37 atoms, Ge and Np share sites, which gives 126 arrangements. With the shared sites taken as alike it has space group P1, and 1 symmetry operations map the cell on itself. Symmetry leaves 126 distinct ones, and all were relaxed. In 105 the atoms left the framework as they relaxed.

The mean cell, in Å and degrees: a 8.711, b 8.375, c 9.095, α 93.2, β 95.3, γ 91.1
Its other atoms, in fractional coordinates:
F 0.280 0.674 0.868
F 0.431 0.147 0.075
F 0.319 0.999 0.769
F 0.303 0.525 0.254
F 0.827 0.021 0.982
F 0.462 0.453 0.995
F 0.752 0.751 0.537
F 0.752 0.314 0.480
F 0.829 0.939 0.271
F 0.892 0.205 0.766
F 0.999 0.530 0.627
F 0.677 0.590 0.210
F 0.575 0.048 0.644
F 0.554 0.999 0.385
F 0.656 0.424 0.751
F 0.546 0.829 0.043
F 0.130 0.105 0.992
F 0.086 0.015 0.513
F 0.284 0.947 0.264
F 0.025 0.322 0.255
F 0.054 0.807 0.047
F 0.151 0.388 0.919
F 0.313 0.715 0.537
F 0.309 0.270 0.497
F 0.768 0.728 0.825
F 0.719 0.290 0.098
F 0.904 0.518 0.987
F 0.995 0.655 0.300
The shared sites:
1 0.318 0.459 0.823
2 0.140 0.497 0.398
3 0.766 0.540 0.673
4 0.549 0.386 0.199
5 0.309 0.935 0.025
6 0.932 0.255 0.990
7 0.817 0.782 0.078
8 0.766 0.023 0.507
9 0.342 0.004 0.524

Each line gives the elements on the shared sites in that order, the space group before relaxing if it isn't P1, the number of arrangements that symmetry makes the same as this one, the relaxed volume in Å³/atom, and the energy in meV per atom above the lowest state of Np5Ge4F28 that the search found. These are the 100 lowest of the 126, in no order.

Ge Np Ge Np Ge Ge Np Np Np, ×1, 18.05, +36.3, left the framework
Np Ge Np Ge Ge Np Ge Np Np, ×1, 18.17, +29.2, left the framework
Np Ge Np Np Ge Ge Np Np Ge, ×1, 18.24, +43.4, left the framework
Np Ge Ge Np Ge Np Np Np Ge, ×1, 18.69, +24.1, left the framework
Np Ge Np Ge Ge Np Np Ge Np, ×1, 18.37, +30.4, left the framework
Np Np Ge Np Ge Ge Ge Np Np, ×1, 19.02, +43.4, left the framework
Np Np Ge Ge Ge Np Np Np Ge, ×1, 18.58, +27.6, left the framework
Ge Ge Np Ge Ge Np Np Np Np, ×1, 18.70, +37.3, left the framework
Ge Ge Np Ge Np Np Ge Np Np, ×1, 17.36, +10.0, left the framework
Ge Np Ge Np Np Ge Np Ge Np, ×1, 19.27, +26.4, left the framework
Ge Np Np Ge Np Ge Np Np Ge, ×1, 17.29, +37.0, left the framework
Ge Ge Np Np Np Ge Np Np Ge, ×1, 18.24, +20.7, left the framework
Np Ge Ge Ge Np Ge Np Np Np, ×1, 18.49, +27.8, left the framework
Np Np Ge Ge Np Np Ge Np Ge, ×1, 18.93, +43.9, left the framework
Np Ge Np Np Np Ge Np Ge Ge, ×1, 18.57, +25.9, left the framework
Np Ge Ge Np Np Np Ge Np Ge, ×1, 19.83, +30.2, left the framework
Np Ge Np Ge Np Np Ge Ge Np, ×1, 17.34, +27.9, left the framework
Np Np Ge Ge Np Np Np Ge Ge, ×1, 18.72, +37.9, left the framework
Np Ge Np Np Np Ge Ge Np Ge, ×1, 18.75, +41.7, left the framework
Np Ge Ge Np Np Np Np Ge Ge, ×1, 18.69, +26.3, left the framework
Ge Ge Np Ge Np Np Np Ge Np, ×1, 17.90, +15.0
Ge Np Ge Np Np Ge Ge Np Np, ×1, 17.73, +40.4, left the framework
Ge Ge Ge Np Np Np Np Np Ge, ×1, 17.56, +15.2
Ge Np Ge Ge Np Np Np Np Ge, ×1, 17.94, +21.4
Np Ge Np Ge Np Np Ge Np Ge, ×1, 17.39, +24.0, left the framework
Np Ge Ge Np Np Np Ge Ge Np, ×1, 18.35, +36.8, left the framework
Np Np Ge Ge Np Np Ge Ge Np, ×1, 19.52, +35.3, left the framework
Ge Np Np Np Np Np Ge Ge Ge, ×1, 18.05, +28.6, left the framework
Ge Np Ge Ge Np Np Ge Np Np, ×1, 17.93, +28.1, left the framework
Ge Ge Np Np Np Ge Np Ge Np, ×1, 17.82, +20.9
Ge Np Np Ge Np Ge Np Ge Np, ×1, 17.35, +42.0
Ge Ge Ge Np Np Np Ge Np Np, ×1, 17.59, +28.2
Ge Np Ge Np Np Ge Np Np Ge, ×1, 17.65, +37.5, left the framework
Ge Np Ge Ge Np Np Np Ge Np, ×1, 17.93, +22.3
Ge Ge Np Np Np Ge Ge Np Np, ×1, 18.45, +40.2, left the framework
Ge Ge Ge Np Np Np Np Ge Np, ×1, 17.40, +20.1
Ge Ge Np Ge Np Np Np Np Ge, ×1, 18.09, +33.6, left the framework
Np Ge Np Ge Np Np Np Ge Ge, ×1, 19.43, +26.7, left the framework
Np Np Np Ge Np Ge Ge Ge Np, ×1, 20.38, +44.6, left the framework
Np Ge Np Np Np Ge Ge Ge Np, ×1, 18.25, +42.8, left the framework
Np Ge Np Np Ge Ge Np Ge Np, ×1, 18.27, +36.4, left the framework
Np Np Ge Np Ge Ge Np Np Ge, ×1, 19.40, +36.5, left the framework
Np Np Np Ge Ge Ge Np Ge Np, ×1, 18.54, +40.9, left the framework
Np Ge Ge Np Ge Np Ge Np Np, ×1, 18.68, +44.9, left the framework
Ge Np Np Np Ge Np Ge Np Ge, ×1, 18.83, +30.0, left the framework
Ge Ge Np Np Ge Ge Np Np Np, ×1, 18.45, +41.3, left the framework
Ge Ge Ge Np Ge Np Np Np Np, ×1, 18.02, +20.4
Ge Np Np Np Ge Np Np Ge Ge, ×1, 18.40, +23.4, left the framework
Ge Np Ge Ge Ge Np Np Np Np, ×1, 18.00, +25.2, left the framework
Np Np Ge Ge Ge Np Np Ge Np, ×1, 19.02, +35.4, left the framework
Np Ge Np Ge Ge Np Np Np Ge, ×1, 17.93, +39.9, left the framework
Np Ge Ge Np Ge Np Np Ge Np, ×1, 19.07, +34.3, left the framework
Ge Np Np Ge Np Np Np Ge Ge, ×1, 17.43, +30.3
Ge Ge Np Np Np Np Np Ge Ge, ×1, 17.97, +19.7, left the framework
Ge Ge Ge Ge Np Np Np Np Np, ×1, 17.54, +2.2
Np Ge Ge Ge Np Np Np Ge Np, ×1, 17.88, +21.2
Np Ge Np Ge Np Ge Ge Np Np, ×1, 17.07, +18.6, left the framework
Np Ge Ge Ge Np Np Ge Np Np, ×1, 18.29, +26.5, left the framework
Np Ge Np Np Np Np Ge Ge Ge, ×1, 19.52, +37.3, left the framework
Np Ge Ge Np Np Ge Np Np Ge, ×1, 18.50, +30.2, left the framework
Np Ge Np Ge Np Ge Np Ge Np, ×1, 17.44, +21.9, left the framework
Ge Np Ge Np Np Np Ge Ge Np, ×1, 19.12, +39.6, left the framework
Ge Ge Np Ge Np Ge Np Np Np, ×1, 17.02, +38.2
Ge Np Np Ge Np Np Ge Np Ge, ×1, 18.75, +28.4, left the framework
Ge Ge Np Np Np Np Ge Np Ge, ×1, 18.61, +17.0, left the framework
Ge Np Ge Np Ge Np Np Ge Np, ×1, 19.96, +37.4, left the framework
Np Np Np Ge Ge Np Np Ge Ge, ×1, 19.34, +27.0, left the framework
Np Ge Ge Ge Ge Np Np Np Np, ×1, 18.74, +27.8, left the framework
Np Ge Np Np Ge Np Np Ge Ge, ×1, 18.28, +37.1, left the framework
Np Np Np Ge Ge Np Ge Np Ge, ×1, 17.98, +25.2, left the framework
Np Np Ge Np Ge Np Ge Ge Np, ×1, 19.26, +38.9, left the framework
Np Ge Np Ge Ge Ge Np Np Np, ×1, 17.72, +41.1, left the framework
Np Ge Np Np Ge Np Ge Np Ge, ×1, 19.01, +32.8, left the framework
Ge Np Np Np Ge Ge Np Ge Np, ×1, 17.99, +33.2, left the framework
Ge Np Ge Np Ge Np Ge Np Np, ×1, 18.82, +39.4, left the framework
Np Np Ge Np Ge Np Np Ge Ge, ×1, 18.57, +30.6, left the framework
Ge Np Np Ge Ge Np Np Ge Np, ×1, 19.15, +41.4
Ge Np Ge Np Ge Np Np Np Ge, ×1, 17.86, +34.7, left the framework
Ge Ge Np Np Ge Np Np Ge Np, ×1, 18.14, +29.4
Ge Np Np Np Ge Ge Np Np Ge, ×1, 19.87, +29.7, left the framework
Ge Ge Np Np Ge Np Ge Np Np, ×1, 18.47, +31.6, left the framework
Np Ge Np Np Ge Np Ge Ge Np, ×1, 18.57, +33.5, left the framework
Np Np Ge Ge Ge Ge Np Np Np, ×1, 18.55, +42.7, left the framework
Np Np Np Np Ge Ge Np Ge Ge, ×1, 19.30, +43.8, left the framework
Np Np Ge Np Ge Np Ge Np Ge, ×1, 19.10, +46.5, left the framework
Np Ge Ge Np Ge Ge Np Np Np, ×1, 18.19, +35.8, left the framework
Np Np Np Ge Ge Np Ge Ge Np, ×1, 18.80, +44.3, left the framework
Np Np Np Np Np Ge Ge Ge Ge, ×1, 20.65, +43.8, left the framework
Np Ge Ge Ge Np Np Np Np Ge, ×1, 17.90, +20.3, left the framework
Ge Np Ge Np Np Np Np Ge Ge, ×1, 18.04, +21.5, left the framework
Ge Np Np Np Np Ge Np Ge Ge, ×1, 17.85, +34.2, left the framework
Ge Ge Np Np Np Np Ge Ge Np, ×1, 18.29, +27.4
Ge Np Ge Ge Np Ge Np Np Np, ×1, 17.17, +32.4
Ge Ge Ge Np Np Ge Np Np Np, ×1, 18.44, +32.2
Ge Np Np Ge Np Np Ge Ge Np, ×1, 18.38, +46.4
Ge Np Ge Np Np Np Ge Np Ge, ×1, 17.85, +26.8, left the framework
Np Np Ge Np Np Np Ge Ge Ge, ×1, 20.26, +42.2, left the framework
Np Ge Np Ge Np Ge Np Np Ge, ×1, 16.88, +33.9, left the framework
Np Ge Ge Np Np Ge Np Ge Np, ×1, 17.59, +37.1, left the framework
Np Np Ge Ge Np Ge Np Ge Np, ×1, 16.96, +46.9, left the framework

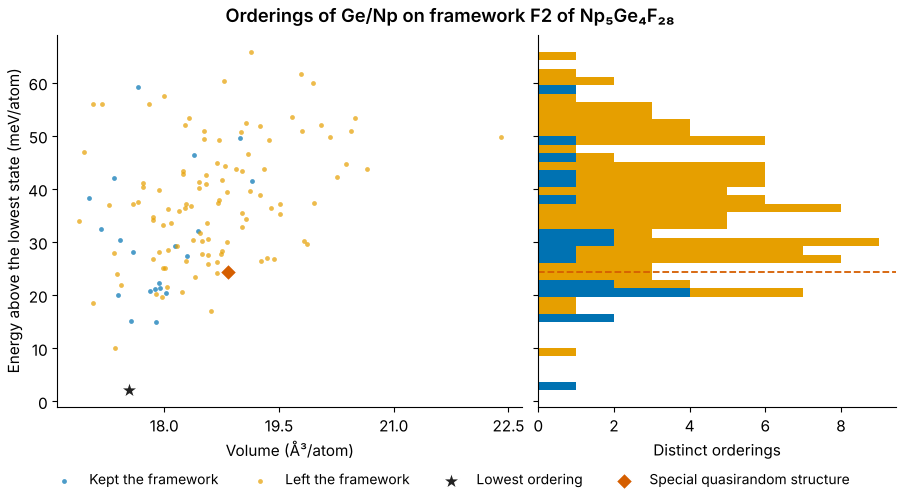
The 126 distinct orderings of Ge/Np in the 37-atom cell of framework F2 lie from +2.2 to +65.9 meV/atom once relaxed. The special quasirandom structure lies at +24.4. The mean over all arrangements is +36.5. In 105 the atoms left the framework.
